# Phonon polaritons: Ta4Se3O19, polymorph S1

The nominal charges in Ta4Se3O19 are Ta +5, Se +6 and O -2.

The modes are from r²SCAN+rVV10, and the response to a field from HSE06, in our DFT code. The log of the vibrations tells of the spins.

Light and a polar vibration of the same frequency mix into a phonon polariton. Its wave vector is k = 2πν√ε(ν), where ε(ν) is ε∞ plus each mode's S/(ν₀² − ν²). The strengths S follow from the Born charges and the modes, and are printed in the log of the infrared spectrum.

With ε∞ of 3.698, 3.776 and 3.873 along x, y and z, and without damping, these give the following. A dash marks a negative permittivity, at which no wave travels. Only the diagonal is used, which is approximate in a crystal of this low symmetry.

| cm⁻¹ | ε xx | ε yy | ε zz | k/2π along x, y, z's fields (cm⁻¹) |
| --- | --- | --- | --- | --- |
| 25.4 | 16.97 | 18.77 | 20.17 | 105 110 114 |
| 50.4 | 18.27 | 20.83 | 23.73 | 215 230 246 |
| 75.4 | 20.09 | 22.01 | 23.41 | 338 354 365 |
| 100.4 | 24.03 | 12.16 | 22.86 | 492 350 480 |
| 125.4 | 21.91 | 23.96 | 25.48 | 587 614 633 |
| 150.4 | 12.58 | 18.64 | 35.16 | 533 649 892 |
| 175.4 | -47.85 | 4.32 | 7.14 | – 365 469 |
| 200.4 | 24.09 | 32.76 | 77.39 | 984 1147 1763 |
| 225.4 | -1.50 | -9.41 | 2.28 | – – 341 |
| 250.4 | 15.17 | 23.56 | 29.39 | 975 1215 1357 |
| 275.4 | 172.35 | 84.87 | 148.41 | 3615 2537 3355 |
| 300.4 | -16.76 | -12.84 | -17.55 | – – – |
| 325.4 | 4.23 | -3.15 | -5.10 | 669 – – |
| 350.4 | 39.94 | 0.73 | -0.38 | 2214 299 – |
| 375.4 | -1.51 | 7.36 | 4.77 | – 1018 819 |
| 400.4 | 2.28 | -19.36 | -8.13 | 604 – – |
| 425.4 | 1.65 | 26.95 | 4.83 | 547 2208 935 |
| 450.4 | -6.78 | 0.35 | 3.66 | – 267 862 |
| 475.4 | 2.93 | 7.80 | 5.22 | 814 1328 1087 |
| 500.4 | 2.92 | 2.76 | 5.71 | 856 831 1196 |
| 525.4 | 9.60 | 15.42 | 9.79 | 1628 2063 1644 |
| 550.4 | -130.49 | -282.48 | 13.10 | – – 1992 |
| 575.4 | 3.23 | -1.13 | 21.72 | 1034 – 2681 |
| 600.4 | 9.92 | 14.69 | 58.26 | 1891 2302 4583 |
| 625.4 | 25.96 | 14.30 | -55.17 | 3186 2365 – |
| 650.4 | -13.08 | -17.29 | -14.52 | – – – |
| 675.4 | -16.87 | -16.95 | -7.04 | – – – |
| 700.4 | -8.88 | -7.05 | -1.81 | – – – |
| 725.4 | -4.66 | -4.79 | 6.04 | – – 1783 |
| 750.4 | -3.15 | -2.64 | -11.76 | – – – |
| 775.4 | -0.90 | -0.91 | -3.64 | – – – |
| 800.4 | 0.80 | 0.77 | -0.97 | 717 703 – |
| 825.4 | 1.74 | -1.43 | -2.75 | 1087 – – |
| 850.4 | -2.77 | -0.12 | -0.95 | – – – |
| 875.4 | -0.14 | 0.41 | 0.98 | – 559 868 |
| 900.4 | 1.18 | 16.40 | 4.63 | 978 3646 1938 |
| 925.4 | 0.17 | -0.23 | 0.05 | 380 – 208 |
| 950.4 | 1.16 | 0.61 | 0.81 | 1024 742 855 |
| 975.4 | 1.15 | 0.22 | 1.90 | 1045 458 1346 |
| 1000.4 | 0.81 | 0.63 | -0.69 | 898 792 – |
| 1025.4 | 1.32 | 1.25 | 0.95 | 1180 1146 1002 |
| 1050.4 | 1.57 | 1.49 | 1.32 | 1317 1283 1207 |
| 1075.4 | 1.75 | 1.67 | 1.56 | 1425 1392 1341 |
| 1100.4 | 1.90 | 1.83 | 1.74 | 1518 1487 1451 |
| 1125.4 | 2.03 | 1.96 | 1.89 | 1603 1575 1547 |
| 1150.4 | 2.14 | 2.07 | 2.02 | 1682 1656 1635 |
| 1175.4 | 2.23 | 2.17 | 2.13 | 1757 1733 1717 |
| 1200.4 | 2.32 | 2.27 | 2.24 | 1828 1807 1795 |
| 1225.4 | 2.40 | 2.35 | 2.33 | 1897 1878 1870 |
| 1250.4 | 2.47 | 2.42 | 2.41 | 1964 1946 1942 |
| 1275.4 | 2.53 | 2.49 | 2.49 | 2029 2013 2011 |
| 1300.4 | 2.59 | 2.55 | 2.56 | 2092 2078 2079 |
| 1325.4 | 2.64 | 2.61 | 2.62 | 2154 2142 2145 |
| 1350.4 | 2.69 | 2.67 | 2.68 | 2215 2205 2209 |
| 1375.4 | 2.74 | 2.71 | 2.73 | 2275 2266 2273 |
| 1400.4 | 2.78 | 2.76 | 2.78 | 2334 2327 2335 |
| 1425.4 | 2.82 | 2.80 | 2.83 | 2393 2387 2397 |
| 1450.4 | 2.85 | 2.84 | 2.87 | 2450 2446 2457 |
| 1475.4 | 2.89 | 2.88 | 2.91 | 2508 2504 2517 |
| 1500.4 | 2.92 | 2.92 | 2.95 | 2564 2562 2577 |
| 1525.4 | 2.95 | 2.95 | 2.99 | 2620 2619 2635 |
| 1550.4 | 2.98 | 2.98 | 3.02 | 2676 2676 2694 |
| 1575.4 | 3.01 | 3.01 | 3.05 | 2733 2733 2752 |
| 1600.4 | 3.02 | 3.04 | 3.08 | 2783 2789 2808 |
| 1625.4 | 3.05 | 3.06 | 3.11 | 2839 2844 2865 |
| 1650.4 | 3.07 | 3.09 | 3.13 | 2894 2900 2922 |
| 1675.4 | 3.10 | 3.11 | 3.16 | 2948 2955 2978 |
| 1700.4 | 3.12 | 3.13 | 3.18 | 3002 3009 3033 |
| 1725.4 | 3.14 | 3.15 | 3.21 | 3055 3064 3089 |
| 1750.4 | 3.15 | 3.17 | 3.23 | 3108 3118 3144 |
| 1775.4 | 3.17 | 3.19 | 3.25 | 3161 3172 3199 |
| 1800.4 | 3.19 | 3.21 | 3.27 | 3214 3225 3254 |
| 1825.4 | 3.20 | 3.23 | 3.28 | 3267 3279 3308 |
| 1850.4 | 3.22 | 3.24 | 3.30 | 3319 3332 3363 |
| 1875.4 | 3.23 | 3.26 | 3.32 | 3371 3385 3417 |
| 1900.4 | 3.24 | 3.27 | 3.33 | 3423 3438 3470 |
| 1925.4 | 3.26 | 3.29 | 3.35 | 3475 3491 3524 |
| 1950.4 | 3.27 | 3.30 | 3.36 | 3527 3544 3578 |
| 1975.4 | 3.28 | 3.31 | 3.38 | 3579 3596 3631 |

Where some of the whole tensor's principal values are negative and others positive the crystal is hyperbolic, and guides light on cones. These are the ranges over which the number of negative values stays the same, leaving out those narrower than 3 cm⁻¹:

| From (cm⁻¹) | To (cm⁻¹) | Signs |
| --- | --- | --- |
| 141 | 145 | one principal value negative |
| 146 | 152 | one principal value negative |
| 159 | 163 | one principal value negative |
| 165 | 180 | one principal value negative |
| 205 | 212 | one principal value negative |
| 212 | 221 | one principal value negative |
| 223 | 230 | one principal value negative |
| 232 | 237 | one principal value negative |
| 241 | 246 | one principal value negative |
| 256 | 262 | one principal value negative |
| 268 | 272 | two negative |
| 272 | 276 | one principal value negative |
| 276 | 286 | two negative |
| 286 | 290 | one principal value negative |
| 293 | 299 | one principal value negative |
| 299 | 308 | two negative |
| 308 | 314 | one principal value negative |
| 315 | 320 | one principal value negative |
| 326 | 330 | one principal value negative |
| 332 | 337 | one principal value negative |
| 338 | 344 | one principal value negative |
| 347 | 353 | one principal value negative |
| 357 | 361 | two negative |
| 361 | 373 | one principal value negative |
| 374 | 385 | one principal value negative |
| 389 | 394 | one principal value negative |
| 399 | 405 | one principal value negative |
| 409 | 415 | one principal value negative |
| 417 | 428 | one principal value negative |
| 430 | 433 | two negative |
| 434 | 442 | one principal value negative |
| 447 | 461 | one principal value negative |
| 493 | 500 | one principal value negative |
| 550 | 595 | one principal value negative |
| 610 | 613 | one principal value negative |
| 614 | 625 | two negative |
| 625 | 639 | one principal value negative |
| 639 | 665 | two negative |
| 665 | 686 | all three negative |
| 687 | 690 | two negative |
| 691 | 706 | all three negative |
| 706 | 713 | two negative |
| 713 | 717 | one principal value negative |
| 717 | 739 | two negative |
| 739 | 784 | all three negative |
| 784 | 790 | two negative |
| 790 | 819 | one principal value negative |
| 820 | 827 | two negative |
| 827 | 838 | one principal value negative |
| 838 | 858 | two negative |
| 858 | 864 | all three negative |
| 864 | 878 | two negative |
| 878 | 882 | two negative |
| 883 | 901 | one principal value negative |
| 902 | 914 | two negative |
| 914 | 918 | all three negative |
| 918 | 922 | two negative |
| 922 | 932 | one principal value negative |
| 978 | 985 | one principal value negative |
| 994 | 1007 | one principal value negative |

A flat face binds a surface polariton near where ε rises through −1, and a small sphere resonates where it rises through −2. Taking each axis as if it were isotropic, and leaving out crossings that lie within 1 cm⁻¹ of a mode with strength along that axis:

| Axis | ε = −1 (cm⁻¹) | ε = −2 (cm⁻¹) |
| --- | --- | --- |
| x | 119, 143, 147, 159, 169, 179, 195, 206, 218, 226, 242, 273, 285, 296, 306, 339, 348, 368, 376, 392, 423, 431, 454, 470, 496, 565, 655, 687, 714, 735, 774, 822, 855, 867, 879, 918, 975, 981 | 116, 119, 143, 147, 159, 169, 179, 195, 206, 218, 225, 242, 273, 284, 295, 305, 339, 348, 367, 375, 392, 423, 431, 453, 469, 496, 564, 655, 686, 714, 733, 761, 822, 853, 861, 917, 980 |
| y | 98, 111, 118, 137, 144, 147, 160, 167, 170, 182, 207, 226, 234, 243, 261, 264, 273, 284, 303, 316, 326, 339, 350, 360, 403, 420, 441, 449, 498, 576, 617, 657, 689, 715, 737, 774, 826, 848, 867, 879, 912, 917, 995 | 98, 118, 137, 144, 147, 160, 166, 170, 182, 206, 226, 234, 243, 260, 264, 273, 283, 303, 316, 326, 350, 360, 402, 419, 440, 449, 497, 574, 617, 657, 689, 714, 736, 758, 825, 845, 863, 909, 995 |
| z | 111, 118, 138, 184, 196, 211, 214, 225, 233, 266, 274, 288, 295, 308, 318, 328, 336, 343, 349, 390, 401, 414, 419, 432, 448, 470, 494, 705, 800, 829, 850, 866, 883, 906, 917, 999 | 111, 118, 138, 157, 184, 196, 211, 214, 225, 233, 266, 274, 287, 294, 307, 318, 327, 336, 341, 349, 390, 401, 413, 419, 431, 447, 470, 494, 699, 790, 827, 846, 862, 881, 904, 915, 998 |

With a break of under 0.5 cm⁻¹ taken as none, the widest band in which ε is under −1 is 738.7–773.9 cm⁻¹ along x, 738.7–773.9 cm⁻¹ along y and 738.7–800.2 cm⁻¹ along z. Such a band can end within 1 cm⁻¹ of a mode, and so at a crossing that the table leaves out.

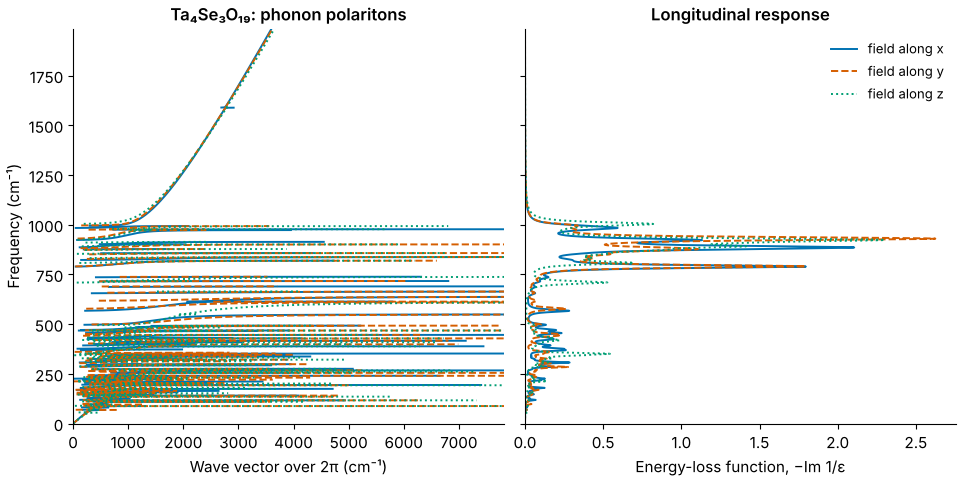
Left: the dispersion of light in polymorph S1 of Ta4Se3O19, without damping, for a field along each Cartesian axis. No wave travels where a curve is missing. Right: the energy-loss function with the assumed widths, which peaks at the longitudinal frequencies.

The widest ranges over which it is hyperbolic without a break, on a grid with steps of 0.33 cm⁻¹, are 784–858, 610–665 and 864–914 cm⁻¹.
